# Local structure and the atoms' vibrations: K12Mg4Zn3Sn5F36, polymorph S57

The nominal charges in K12Mg4Zn3Sn5F36 are K +1, Mg +2, Zn +2, Sn +2 and F -1.

The phonons here are calculated in the learned interatomic potential that was used for the structure search.

Total scattering and X-ray absorption fine structure see distances between atoms, blurred by vibration. Neighbours tend to move together, so the blur is less than their separate motions would give. For two atoms joined by the unit vector d, the mean square relative displacement is σ² = d·U₁·d + d·U₂·d − 2⟨(d·u₁)(d·u₂)⟩, where U is an atom's own mean square displacement and the last term is summed over all the phonons with their phases.

## Polymorph S57

The phonons are the learned potential's, from a supercell of 2760 atoms and a mesh of 8×6×6 wave vectors. Distances are those of its static structure, with no thermal expansion.

### Near contacts

Each row is a set of contacts that symmetry makes equal, in the first shell of its two elements. Two elements are listed if their shortest distance is within 1.25 times the larger of their nearest-neighbour distances. A shell ends at the widest gap in their distances that begins within 1.35 times the shortest. σ² is in Å². The last column is the share of the two atoms' separate motion at 300 K that their moving together removes.

| Pair | Length (Å) | In the primitive cell | σ² at 20 K | σ² at 100 K | σ² at 200 K | σ² at 300 K | σ² at 450 K | σ² at 600 K | Correlation |
| --- | --- | --- | --- | --- | --- | --- | --- | --- | --- |
| Mg–F | 1.911 | 1 | 0.0031 | 0.0032 | 0.0035 | 0.0041 | 0.0053 | 0.0066 | 72% |
| Mg–F | 1.924 | 1 | 0.0032 | 0.0033 | 0.0036 | 0.0043 | 0.0055 | 0.0069 | 68% |
| Mg–F | 1.926 | 1 | 0.0035 | 0.0036 | 0.0039 | 0.0047 | 0.0061 | 0.0076 | 72% |
| Mg–F | 1.935 | 1 | 0.0032 | 0.0033 | 0.0038 | 0.0045 | 0.0058 | 0.0072 | 68% |
| Mg–F | 1.945 | 1 | 0.0038 | 0.0038 | 0.0043 | 0.0052 | 0.0068 | 0.0086 | 68% |
| Mg–F | 1.959 | 1 | 0.0038 | 0.0039 | 0.0045 | 0.0055 | 0.0072 | 0.0092 | 66% |
| Mg–F | 1.963 | 1 | 0.0037 | 0.0038 | 0.0043 | 0.0052 | 0.0068 | 0.0086 | 70% |
| Mg–F | 1.963 | 1 | 0.0039 | 0.0040 | 0.0046 | 0.0055 | 0.0073 | 0.0093 | 68% |
| Mg–F | 1.966 | 1 | 0.0036 | 0.0037 | 0.0043 | 0.0052 | 0.0069 | 0.0087 | 64% |
| Mg–F | 1.969 | 1 | 0.0040 | 0.0041 | 0.0047 | 0.0057 | 0.0076 | 0.0097 | 67% |
| Mg–F | 1.970 | 1 | 0.0037 | 0.0039 | 0.0045 | 0.0055 | 0.0073 | 0.0093 | 65% |
| Mg–F | 1.982 | 1 | 0.0038 | 0.0039 | 0.0046 | 0.0057 | 0.0075 | 0.0096 | 62% |
| Mg–F | 1.985 | 1 | 0.0041 | 0.0043 | 0.0050 | 0.0062 | 0.0084 | 0.0107 | 66% |
| Mg–F | 1.993 | 1 | 0.0040 | 0.0042 | 0.0049 | 0.0060 | 0.0081 | 0.0103 | 62% |
| Mg–F | 2.000 | 1 | 0.0042 | 0.0043 | 0.0051 | 0.0063 | 0.0085 | 0.0108 | 59% |
| Mg–F | 2.026 | 1 | 0.0043 | 0.0045 | 0.0055 | 0.0069 | 0.0094 | 0.0121 | 59% |
| Mg–F | 2.026 | 1 | 0.0044 | 0.0046 | 0.0056 | 0.0071 | 0.0096 | 0.0124 | 53% |
| Mg–F | 2.028 | 1 | 0.0043 | 0.0046 | 0.0055 | 0.0070 | 0.0095 | 0.0122 | 54% |
| Mg–F | 2.040 | 1 | 0.0046 | 0.0048 | 0.0059 | 0.0075 | 0.0103 | 0.0132 | 50% |
| Mg–F | 2.049 | 1 | 0.0048 | 0.0050 | 0.0063 | 0.0080 | 0.0110 | 0.0142 | 51% |
| Mg–F | 2.049 | 1 | 0.0047 | 0.0049 | 0.0060 | 0.0077 | 0.0106 | 0.0136 | 49% |
| Mg–F | 2.051 | 1 | 0.0046 | 0.0050 | 0.0062 | 0.0080 | 0.0110 | 0.0142 | 48% |
| Mg–F | 2.078 | 1 | 0.0050 | 0.0054 | 0.0070 | 0.0091 | 0.0127 | 0.0164 | 46% |
| Mg–F | 2.080 | 1 | 0.0052 | 0.0056 | 0.0072 | 0.0095 | 0.0132 | 0.0171 | 43% |
| K–F | 2.569 | 1 | 0.0059 | 0.0066 | 0.0093 | 0.0127 | 0.0183 | 0.0239 | 57% |
| K–F | 2.573 | 1 | 0.0061 | 0.0068 | 0.0098 | 0.0135 | 0.0193 | 0.0254 | 62% |
| K–F | 2.594 | 1 | 0.0064 | 0.0073 | 0.0107 | 0.0148 | 0.0214 | 0.0281 | 57% |
| K–F | 2.595 | 1 | 0.0064 | 0.0074 | 0.0108 | 0.0149 | 0.0216 | 0.0283 | 56% |
| K–F | 2.603 | 1 | 0.0065 | 0.0076 | 0.0112 | 0.0156 | 0.0225 | 0.0296 | 56% |
| K–F | 2.624 | 1 | 0.0069 | 0.0081 | 0.0121 | 0.0170 | 0.0246 | 0.0324 | 51% |
| K–F | 2.625 | 1 | 0.0059 | 0.0074 | 0.0111 | 0.0155 | 0.0224 | 0.0294 | 41% |
| K–F | 2.625 | 1 | 0.0072 | 0.0088 | 0.0135 | 0.0189 | 0.0275 | 0.0363 | 65% |
| K–F | 2.632 | 1 | 0.0066 | 0.0077 | 0.0114 | 0.0158 | 0.0229 | 0.0301 | 52% |
| K–F | 2.644 | 1 | 0.0067 | 0.0079 | 0.0119 | 0.0166 | 0.0241 | 0.0317 | 45% |
| K–F | 2.646 | 1 | 0.0067 | 0.0081 | 0.0121 | 0.0170 | 0.0246 | 0.0324 | 47% |
| K–F | 2.653 | 1 | 0.0065 | 0.0080 | 0.0122 | 0.0171 | 0.0248 | 0.0327 | 42% |
| K–F | 2.659 | 1 | 0.0073 | 0.0091 | 0.0141 | 0.0199 | 0.0290 | 0.0382 | 52% |
| K–F | 2.659 | 1 | 0.0061 | 0.0079 | 0.0123 | 0.0172 | 0.0250 | 0.0329 | 34% |
| K–F | 2.660 | 1 | 0.0068 | 0.0080 | 0.0121 | 0.0169 | 0.0245 | 0.0322 | 47% |
| K–F | 2.662 | 1 | 0.0070 | 0.0087 | 0.0134 | 0.0189 | 0.0275 | 0.0363 | 44% |
| K–F | 2.663 | 1 | 0.0066 | 0.0083 | 0.0127 | 0.0179 | 0.0260 | 0.0343 | 39% |
| K–F | 2.675 | 1 | 0.0065 | 0.0078 | 0.0117 | 0.0164 | 0.0237 | 0.0312 | 40% |
| K–F | 2.686 | 1 | 0.0070 | 0.0091 | 0.0143 | 0.0203 | 0.0296 | 0.0390 | 35% |
| K–F | 2.693 | 1 | 0.0072 | 0.0095 | 0.0151 | 0.0214 | 0.0313 | 0.0413 | 35% |
| K–F | 2.693 | 1 | 0.0071 | 0.0088 | 0.0135 | 0.0191 | 0.0277 | 0.0366 | 38% |
| K–F | 2.696 | 1 | 0.0083 | 0.0109 | 0.0176 | 0.0252 | 0.0369 | 0.0488 | 50% |
| K–F | 2.698 | 1 | 0.0074 | 0.0092 | 0.0144 | 0.0203 | 0.0296 | 0.0391 | 38% |
| K–F | 2.702 | 1 | 0.0067 | 0.0082 | 0.0126 | 0.0176 | 0.0255 | 0.0337 | 36% |
| K–F | 2.704 | 1 | 0.0076 | 0.0096 | 0.0151 | 0.0214 | 0.0312 | 0.0412 | 41% |
| K–F | 2.706 | 1 | 0.0067 | 0.0084 | 0.0130 | 0.0183 | 0.0265 | 0.0350 | 33% |
| K–F | 2.713 | 1 | 0.0074 | 0.0093 | 0.0146 | 0.0206 | 0.0300 | 0.0396 | 38% |
| K–F | 2.726 | 1 | 0.0073 | 0.0093 | 0.0145 | 0.0205 | 0.0299 | 0.0395 | 32% |
| K–F | 2.728 | 1 | 0.0079 | 0.0105 | 0.0168 | 0.0239 | 0.0351 | 0.0463 | 37% |
| K–F | 2.740 | 1 | 0.0069 | 0.0102 | 0.0168 | 0.0240 | 0.0351 | 0.0465 | 24% |
| K–F | 2.741 | 1 | 0.0078 | 0.0099 | 0.0157 | 0.0223 | 0.0326 | 0.0430 | 31% |
| K–F | 2.745 | 1 | 0.0085 | 0.0113 | 0.0184 | 0.0264 | 0.0387 | 0.0512 | 40% |
| K–F | 2.747 | 1 | 0.0075 | 0.0098 | 0.0155 | 0.0220 | 0.0322 | 0.0425 | 32% |
| K–F | 2.748 | 1 | 0.0082 | 0.0107 | 0.0173 | 0.0246 | 0.0361 | 0.0477 | 34% |
| K–F | 2.749 | 1 | 0.0080 | 0.0105 | 0.0168 | 0.0239 | 0.0350 | 0.0463 | 33% |
| K–F | 2.755 | 1 | 0.0087 | 0.0118 | 0.0194 | 0.0279 | 0.0409 | 0.0542 | 29% |
| K–F | 2.756 | 1 | 0.0083 | 0.0113 | 0.0185 | 0.0265 | 0.0389 | 0.0515 | 27% |
| K–F | 2.760 | 1 | 0.0086 | 0.0113 | 0.0183 | 0.0262 | 0.0384 | 0.0508 | 28% |
| K–F | 2.764 | 1 | 0.0079 | 0.0102 | 0.0163 | 0.0231 | 0.0338 | 0.0447 | 31% |
| K–F | 2.765 | 1 | 0.0079 | 0.0104 | 0.0166 | 0.0237 | 0.0347 | 0.0458 | 29% |
| K–F | 2.774 | 1 | 0.0078 | 0.0100 | 0.0160 | 0.0227 | 0.0331 | 0.0438 | 27% |
| K–F | 2.775 | 1 | 0.0085 | 0.0118 | 0.0194 | 0.0278 | 0.0408 | 0.0540 | 28% |
| K–F | 2.780 | 1 | 0.0083 | 0.0109 | 0.0177 | 0.0252 | 0.0370 | 0.0489 | 29% |
| K–F | 2.782 | 1 | 0.0078 | 0.0100 | 0.0159 | 0.0226 | 0.0331 | 0.0437 | 25% |
| K–F | 2.784 | 1 | 0.0078 | 0.0102 | 0.0163 | 0.0233 | 0.0340 | 0.0450 | 27% |
| K–F | 2.785 | 1 | 0.0088 | 0.0123 | 0.0204 | 0.0294 | 0.0432 | 0.0572 | 28% |
| K–F | 2.785 | 1 | 0.0087 | 0.0120 | 0.0199 | 0.0286 | 0.0420 | 0.0556 | 22% |
| K–F | 2.787 | 1 | 0.0083 | 0.0115 | 0.0188 | 0.0270 | 0.0396 | 0.0524 | 32% |
| K–F | 2.794 | 1 | 0.0081 | 0.0107 | 0.0172 | 0.0246 | 0.0360 | 0.0476 | 27% |
| K–F | 2.794 | 1 | 0.0080 | 0.0103 | 0.0164 | 0.0233 | 0.0341 | 0.0450 | 25% |
| K–F | 2.795 | 1 | 0.0073 | 0.0103 | 0.0169 | 0.0241 | 0.0352 | 0.0466 | 20% |
| K–F | 2.798 | 1 | 0.0084 | 0.0116 | 0.0191 | 0.0274 | 0.0402 | 0.0533 | 22% |
| K–F | 2.799 | 1 | 0.0084 | 0.0115 | 0.0188 | 0.0269 | 0.0394 | 0.0522 | 26% |
| K–F | 2.807 | 1 | 0.0096 | 0.0139 | 0.0234 | 0.0339 | 0.0500 | 0.0662 | 30% |
| K–F | 2.808 | 1 | 0.0079 | 0.0105 | 0.0169 | 0.0241 | 0.0352 | 0.0466 | 24% |
| K–F | 2.812 | 1 | 0.0101 | 0.0159 | 0.0276 | 0.0401 | 0.0593 | 0.0787 | 39% |
| K–F | 2.814 | 1 | 0.0084 | 0.0111 | 0.0181 | 0.0259 | 0.0380 | 0.0502 | 25% |
| K–F | 2.816 | 1 | 0.0082 | 0.0109 | 0.0176 | 0.0251 | 0.0368 | 0.0487 | 25% |
| K–F | 2.822 | 1 | 0.0094 | 0.0140 | 0.0237 | 0.0342 | 0.0505 | 0.0669 | 19% |
| K–F | 2.830 | 1 | 0.0083 | 0.0110 | 0.0179 | 0.0255 | 0.0374 | 0.0495 | 19% |
| K–F | 2.830 | 1 | 0.0082 | 0.0108 | 0.0174 | 0.0249 | 0.0365 | 0.0482 | 17% |
| K–F | 2.832 | 1 | 0.0083 | 0.0109 | 0.0176 | 0.0252 | 0.0369 | 0.0488 | 21% |
| K–F | 2.834 | 1 | 0.0095 | 0.0139 | 0.0236 | 0.0341 | 0.0503 | 0.0666 | 18% |
| K–F | 2.835 | 1 | 0.0089 | 0.0126 | 0.0211 | 0.0304 | 0.0447 | 0.0592 | 19% |
| K–F | 2.836 | 1 | 0.0084 | 0.0113 | 0.0184 | 0.0264 | 0.0387 | 0.0512 | 19% |
| K–F | 2.837 | 1 | 0.0085 | 0.0117 | 0.0192 | 0.0275 | 0.0405 | 0.0535 | 17% |
| K–F | 2.837 | 1 | 0.0083 | 0.0111 | 0.0180 | 0.0257 | 0.0377 | 0.0498 | 17% |
| K–F | 2.839 | 1 | 0.0080 | 0.0107 | 0.0173 | 0.0247 | 0.0362 | 0.0478 | 19% |
| K–F | 2.844 | 1 | 0.0099 | 0.0148 | 0.0252 | 0.0366 | 0.0540 | 0.0716 | 11% |
| K–F | 2.844 | 1 | 0.0102 | 0.0163 | 0.0283 | 0.0412 | 0.0610 | 0.0809 | 7% |
| K–F | 2.844 | 1 | 0.0084 | 0.0113 | 0.0185 | 0.0265 | 0.0388 | 0.0514 | 19% |
| K–F | 2.847 | 1 | 0.0083 | 0.0112 | 0.0182 | 0.0261 | 0.0383 | 0.0507 | 17% |
| K–F | 2.847 | 1 | 0.0090 | 0.0127 | 0.0212 | 0.0305 | 0.0450 | 0.0595 | 19% |
| K–F | 2.853 | 1 | 0.0090 | 0.0129 | 0.0217 | 0.0313 | 0.0461 | 0.0610 | 16% |
| K–F | 2.856 | 1 | 0.0083 | 0.0111 | 0.0181 | 0.0259 | 0.0380 | 0.0503 | 21% |
| K–F | 2.863 | 1 | 0.0085 | 0.0114 | 0.0185 | 0.0266 | 0.0390 | 0.0516 | 17% |
| K–F | 2.868 | 1 | 0.0088 | 0.0122 | 0.0202 | 0.0291 | 0.0427 | 0.0566 | 15% |
| K–F | 2.868 | 1 | 0.0094 | 0.0133 | 0.0223 | 0.0321 | 0.0473 | 0.0627 | 13% |
| K–F | 2.869 | 1 | 0.0084 | 0.0113 | 0.0185 | 0.0265 | 0.0389 | 0.0515 | 18% |
| K–F | 2.874 | 1 | 0.0106 | 0.0168 | 0.0292 | 0.0426 | 0.0630 | 0.0836 | 11% |
| K–F | 2.881 | 1 | 0.0089 | 0.0132 | 0.0223 | 0.0322 | 0.0475 | 0.0629 | 13% |
| K–F | 2.882 | 1 | 0.0089 | 0.0126 | 0.0211 | 0.0304 | 0.0447 | 0.0592 | 12% |
| K–F | 2.886 | 1 | 0.0091 | 0.0129 | 0.0216 | 0.0311 | 0.0458 | 0.0606 | 15% |
| K–F | 2.887 | 1 | 0.0103 | 0.0159 | 0.0275 | 0.0400 | 0.0591 | 0.0784 | 13% |
| K–F | 2.891 | 1 | 0.0088 | 0.0124 | 0.0207 | 0.0298 | 0.0439 | 0.0581 | 11% |
| K–F | 2.892 | 1 | 0.0092 | 0.0131 | 0.0220 | 0.0317 | 0.0467 | 0.0618 | 11% |
| K–F | 2.898 | 1 | 0.0085 | 0.0115 | 0.0188 | 0.0269 | 0.0395 | 0.0523 | 16% |
| K–F | 2.901 | 1 | 0.0094 | 0.0141 | 0.0240 | 0.0347 | 0.0512 | 0.0679 | 9% |
| K–F | 2.901 | 1 | 0.0107 | 0.0165 | 0.0287 | 0.0417 | 0.0617 | 0.0819 | 9% |
| K–F | 2.903 | 1 | 0.0093 | 0.0134 | 0.0225 | 0.0325 | 0.0479 | 0.0634 | 15% |
| K–F | 2.903 | 1 | 0.0093 | 0.0132 | 0.0221 | 0.0319 | 0.0469 | 0.0622 | 9% |
| K–F | 2.912 | 1 | 0.0116 | 0.0188 | 0.0331 | 0.0484 | 0.0718 | 0.0953 | 7% |
| K–F | 2.916 | 1 | 0.0107 | 0.0163 | 0.0282 | 0.0410 | 0.0606 | 0.0804 | 7% |
| K–F | 2.918 | 1 | 0.0089 | 0.0127 | 0.0211 | 0.0304 | 0.0448 | 0.0593 | 12% |
| K–F | 2.918 | 1 | 0.0094 | 0.0141 | 0.0241 | 0.0348 | 0.0514 | 0.0681 | 9% |
| K–F | 2.926 | 1 | 0.0096 | 0.0142 | 0.0242 | 0.0350 | 0.0516 | 0.0684 | 12% |
| K–F | 2.929 | 1 | 0.0099 | 0.0150 | 0.0258 | 0.0374 | 0.0553 | 0.0733 | 11% |
| K–F | 2.930 | 1 | 0.0093 | 0.0135 | 0.0227 | 0.0328 | 0.0484 | 0.0641 | 9% |
| K–F | 2.935 | 1 | 0.0099 | 0.0151 | 0.0259 | 0.0376 | 0.0555 | 0.0736 | 10% |
| K–F | 2.939 | 1 | 0.0106 | 0.0170 | 0.0297 | 0.0432 | 0.0640 | 0.0849 | 5% |
| K–F | 2.941 | 1 | 0.0092 | 0.0132 | 0.0221 | 0.0319 | 0.0470 | 0.0623 | 9% |
| K–F | 2.951 | 1 | 0.0108 | 0.0172 | 0.0302 | 0.0440 | 0.0651 | 0.0864 | 7% |
| K–F | 2.952 | 1 | 0.0095 | 0.0140 | 0.0238 | 0.0345 | 0.0509 | 0.0675 | 8% |
| K–F | 2.954 | 1 | 0.0094 | 0.0136 | 0.0230 | 0.0332 | 0.0490 | 0.0649 | 6% |
| K–F | 2.962 | 1 | 0.0112 | 0.0184 | 0.0325 | 0.0475 | 0.0704 | 0.0935 | −1% |
| K–F | 2.969 | 1 | 0.0082 | 0.0134 | 0.0231 | 0.0335 | 0.0493 | 0.0654 | 7% |
| K–F | 2.974 | 1 | 0.0097 | 0.0147 | 0.0251 | 0.0364 | 0.0537 | 0.0712 | 6% |
| K–F | 2.982 | 1 | 0.0105 | 0.0162 | 0.0281 | 0.0409 | 0.0605 | 0.0803 | 4% |
| K–F | 2.992 | 1 | 0.0106 | 0.0171 | 0.0299 | 0.0436 | 0.0646 | 0.0857 | 1% |
| K–F | 3.001 | 1 | 0.0112 | 0.0184 | 0.0325 | 0.0474 | 0.0703 | 0.0933 | −1% |
| K–F | 3.005 | 1 | 0.0104 | 0.0167 | 0.0293 | 0.0426 | 0.0631 | 0.0837 | −1% |
| K–F | 3.016 | 1 | 0.0107 | 0.0172 | 0.0300 | 0.0438 | 0.0648 | 0.0860 | 2% |
| K–F | 3.021 | 1 | 0.0093 | 0.0135 | 0.0228 | 0.0329 | 0.0484 | 0.0642 | 2% |
| K–F | 3.030 | 1 | 0.0106 | 0.0168 | 0.0293 | 0.0427 | 0.0632 | 0.0838 | −1% |
| K–F | 3.032 | 1 | 0.0113 | 0.0186 | 0.0330 | 0.0482 | 0.0714 | 0.0949 | 5% |
| K–F | 3.035 | 1 | 0.0150 | 0.0328 | 0.0612 | 0.0905 | 0.1349 | 0.1794 | −4% |
| K–F | 3.052 | 1 | 0.0098 | 0.0150 | 0.0258 | 0.0375 | 0.0553 | 0.0734 | 0% |
| K–F | 3.086 | 1 | 0.0122 | 0.0213 | 0.0382 | 0.0560 | 0.0832 | 0.1105 | −5% |
| K–F | 3.104 | 1 | 0.0103 | 0.0164 | 0.0285 | 0.0415 | 0.0613 | 0.0814 | −3% |
| K–F | 3.123 | 1 | 0.0094 | 0.0145 | 0.0248 | 0.0359 | 0.0530 | 0.0702 | −1% |
| K–F | 3.143 | 1 | 0.0088 | 0.0133 | 0.0225 | 0.0325 | 0.0479 | 0.0635 | 0% |
| K–F | 3.145 | 1 | 0.0092 | 0.0140 | 0.0238 | 0.0345 | 0.0509 | 0.0674 | −2% |
| K–F | 3.155 | 1 | 0.0098 | 0.0191 | 0.0343 | 0.0502 | 0.0745 | 0.0990 | 0% |
| K–F | 3.187 | 1 | 0.0094 | 0.0176 | 0.0314 | 0.0459 | 0.0681 | 0.0903 | −8% |
| K–F | 3.199 | 1 | 0.0123 | 0.0245 | 0.0447 | 0.0657 | 0.0977 | 0.1299 | 0% |
| K–F | 3.237 | 1 | 0.0089 | 0.0137 | 0.0233 | 0.0337 | 0.0497 | 0.0659 | 0% |
| K–F | 3.245 | 1 | 0.0072 | 0.0109 | 0.0182 | 0.0261 | 0.0382 | 0.0506 | 10% |
| K–F | 3.261 | 1 | 0.0099 | 0.0169 | 0.0296 | 0.0432 | 0.0639 | 0.0848 | −11% |
| K–F | 3.343 | 1 | 0.0115 | 0.0205 | 0.0368 | 0.0539 | 0.0800 | 0.1062 | −5% |
| K–F | 3.439 | 1 | 0.0112 | 0.0206 | 0.0370 | 0.0543 | 0.0805 | 0.1070 | −3% |
| Zn–F | 1.921 | 1 | 0.0027 | 0.0028 | 0.0031 | 0.0038 | 0.0049 | 0.0063 | 80% |
| Zn–F | 1.936 | 1 | 0.0025 | 0.0026 | 0.0031 | 0.0037 | 0.0049 | 0.0062 | 76% |
| Zn–F | 1.936 | 1 | 0.0028 | 0.0028 | 0.0032 | 0.0039 | 0.0051 | 0.0065 | 76% |
| Zn–F | 1.966 | 1 | 0.0032 | 0.0033 | 0.0039 | 0.0048 | 0.0066 | 0.0084 | 74% |
| Zn–F | 1.995 | 1 | 0.0034 | 0.0037 | 0.0046 | 0.0059 | 0.0081 | 0.0105 | 64% |
| Zn–F | 1.998 | 1 | 0.0033 | 0.0036 | 0.0046 | 0.0060 | 0.0082 | 0.0107 | 66% |
| Zn–F | 2.001 | 1 | 0.0032 | 0.0034 | 0.0042 | 0.0053 | 0.0072 | 0.0093 | 63% |
| Zn–F | 2.002 | 1 | 0.0031 | 0.0034 | 0.0042 | 0.0053 | 0.0073 | 0.0094 | 63% |
| Zn–F | 2.044 | 1 | 0.0035 | 0.0038 | 0.0049 | 0.0063 | 0.0088 | 0.0114 | 59% |
| Zn–F | 2.044 | 1 | 0.0037 | 0.0040 | 0.0051 | 0.0067 | 0.0093 | 0.0120 | 56% |
| Zn–F | 2.050 | 1 | 0.0037 | 0.0040 | 0.0052 | 0.0069 | 0.0096 | 0.0124 | 55% |
| Zn–F | 2.062 | 1 | 0.0036 | 0.0041 | 0.0054 | 0.0071 | 0.0099 | 0.0129 | 51% |
| Zn–F | 2.070 | 1 | 0.0037 | 0.0041 | 0.0054 | 0.0071 | 0.0100 | 0.0130 | 56% |
| Zn–F | 2.075 | 1 | 0.0040 | 0.0046 | 0.0064 | 0.0086 | 0.0122 | 0.0159 | 53% |
| Zn–F | 2.077 | 1 | 0.0039 | 0.0043 | 0.0058 | 0.0077 | 0.0109 | 0.0141 | 49% |
| Zn–F | 2.105 | 1 | 0.0042 | 0.0048 | 0.0067 | 0.0090 | 0.0128 | 0.0167 | 47% |
| Zn–F | 2.124 | 1 | 0.0044 | 0.0052 | 0.0074 | 0.0101 | 0.0145 | 0.0190 | 43% |
| Sn–F | 2.063 | 1 | 0.0025 | 0.0026 | 0.0030 | 0.0036 | 0.0048 | 0.0061 | 86% |
| Sn–F | 2.078 | 1 | 0.0027 | 0.0028 | 0.0033 | 0.0041 | 0.0056 | 0.0071 | 85% |
| Sn–F | 2.096 | 1 | 0.0028 | 0.0029 | 0.0034 | 0.0042 | 0.0057 | 0.0073 | 82% |
| Sn–F | 2.103 | 1 | 0.0028 | 0.0029 | 0.0035 | 0.0044 | 0.0059 | 0.0076 | 81% |
| Sn–F | 2.116 | 1 | 0.0028 | 0.0030 | 0.0036 | 0.0046 | 0.0063 | 0.0081 | 74% |
| Sn–F | 2.120 | 1 | 0.0030 | 0.0031 | 0.0037 | 0.0047 | 0.0065 | 0.0083 | 81% |
| Sn–F | 2.124 | 1 | 0.0029 | 0.0031 | 0.0038 | 0.0049 | 0.0067 | 0.0086 | 71% |
| Sn–F | 2.130 | 1 | 0.0031 | 0.0034 | 0.0042 | 0.0055 | 0.0076 | 0.0098 | 75% |
| Sn–F | 2.130 | 1 | 0.0031 | 0.0033 | 0.0042 | 0.0054 | 0.0074 | 0.0096 | 70% |
| Sn–F | 2.138 | 1 | 0.0031 | 0.0034 | 0.0042 | 0.0055 | 0.0076 | 0.0098 | 70% |
| Sn–F | 2.185 | 1 | 0.0034 | 0.0039 | 0.0052 | 0.0070 | 0.0098 | 0.0128 | 61% |
| Sn–F | 2.187 | 1 | 0.0039 | 0.0046 | 0.0064 | 0.0087 | 0.0124 | 0.0162 | 76% |
| Sn–F | 2.192 | 1 | 0.0035 | 0.0040 | 0.0054 | 0.0072 | 0.0101 | 0.0132 | 68% |
| Sn–F | 2.202 | 1 | 0.0036 | 0.0040 | 0.0054 | 0.0072 | 0.0102 | 0.0133 | 67% |
| Sn–F | 2.211 | 1 | 0.0036 | 0.0041 | 0.0056 | 0.0075 | 0.0106 | 0.0138 | 67% |
| Sn–F | 2.215 | 1 | 0.0036 | 0.0041 | 0.0055 | 0.0074 | 0.0105 | 0.0136 | 63% |
| Sn–F | 2.237 | 1 | 0.0034 | 0.0039 | 0.0054 | 0.0072 | 0.0102 | 0.0133 | 59% |
| Sn–F | 2.295 | 1 | 0.0040 | 0.0051 | 0.0077 | 0.0106 | 0.0153 | 0.0201 | 41% |
| Sn–F | 2.336 | 1 | 0.0051 | 0.0064 | 0.0099 | 0.0139 | 0.0202 | 0.0266 | 59% |
| Sn–F | 2.346 | 1 | 0.0039 | 0.0049 | 0.0072 | 0.0099 | 0.0141 | 0.0185 | 50% |
| Sn–F | 2.376 | 1 | 0.0041 | 0.0054 | 0.0081 | 0.0113 | 0.0163 | 0.0214 | 43% |
| Sn–F | 2.420 | 1 | 0.0068 | 0.0102 | 0.0173 | 0.0249 | 0.0367 | 0.0486 | 29% |
| Sn–F | 2.555 | 1 | 0.0048 | 0.0073 | 0.0120 | 0.0171 | 0.0250 | 0.0330 | 25% |
| Sn–F | 2.560 | 1 | 0.0047 | 0.0068 | 0.0108 | 0.0153 | 0.0223 | 0.0294 | 28% |
| Sn–F | 2.727 | 1 | 0.0069 | 0.0109 | 0.0187 | 0.0271 | 0.0400 | 0.0530 | 10% |

Where a shell is narrow, a measurement sees its thermal σ² and the static variance of its lengths added together. By kind, and split at any gap of over 0.2 Å, these are:

| Pair | Contacts in the primitive cell | Mean length (Å) | Static variance (Å²) | Thermal σ² at 20 K (Å²) | At 300 K | Range of lengths (Å) | Range of σ² at 300 K |
| --- | --- | --- | --- | --- | --- | --- | --- |
| Mg–F | 24 | 1.992 | 0.0024 | 0.0041 | 0.0063 | 1.911 to 2.080 | 0.0041 to 0.0095 |
| K–F | 130 | 2.854 | 0.0268 | 0.0087 | 0.0303 | 2.569 to 3.439 | 0.0127 to 0.0905 |
| Zn–F | 17 | 2.024 | 0.0035 | 0.0035 | 0.0064 | 1.921 to 2.124 | 0.0037 to 0.0101 |
| Sn–F | 25 | 2.246 | 0.0279 | 0.0038 | 0.0092 | 2.063 to 2.727 | 0.0036 to 0.0271 |

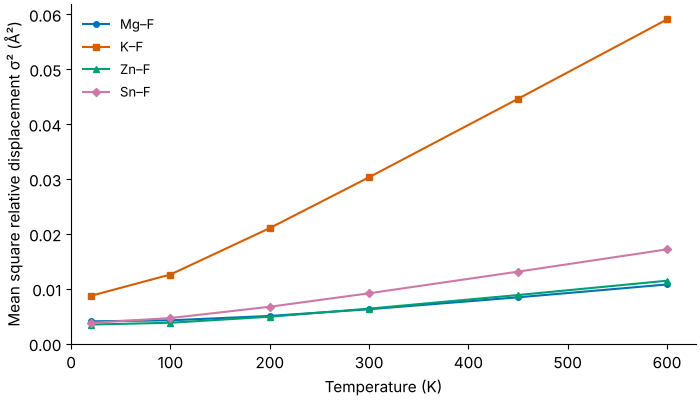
The mean σ² of each kind of near contact in S57. A stiff bond has a small value that rises slowly.

### Pair distribution

Every pair within 13.5 Å adds a Gaussian of variance σ² at its distance. With ρᵢⱼ(r) the pairs of two elements per Å and per atom, each counted from both of its atoms, ρ the atoms per Å³ and w an element's weight, G(r) = Σ wᵢ·wⱼ·ρᵢⱼ(r)/(⟨w⟩²·r) − 4πr·ρ. Here ρ = 1/14.640. For X-rays w is taken as the atomic number, and for neutrons it is the natural element's scattering length in pymatgen's table. At 300 K, in 1/Å²:

| r (Å) | X-rays | neutrons |
| --- | --- | --- |
| 1.20 | −1.03 | −1.03 |
| 1.30 | −1.12 | −1.12 |
| 1.40 | −1.20 | −1.20 |
| 1.50 | −1.29 | −1.29 |
| 1.60 | −1.37 | −1.37 |
| 1.70 | −1.46 | −1.45 |
| 1.80 | −1.40 | −1.28 |
| 1.90 | −0.37 | 0.45 |
| 2.00 | 0.86 | 1.81 |
| 2.10 | 1.46 | 1.33 |
| 2.20 | 0.22 | −0.23 |
| 2.30 | −0.93 | −1.21 |
| 2.40 | −1.27 | −1.36 |
| 2.50 | −0.98 | −0.71 |
| 2.60 | −0.24 | 0.74 |
| 2.70 | 0.49 | 2.52 |
| 2.80 | 0.76 | 3.57 |
| 2.90 | 0.28 | 2.83 |
| 3.00 | −0.56 | 1.00 |
| 3.10 | −1.20 | −0.46 |
| 3.20 | −1.45 | −1.20 |
| 3.30 | −0.90 | −1.32 |
| 3.40 | 0.53 | −1.00 |
| 3.50 | 1.86 | −0.76 |
| 3.60 | 2.16 | −0.93 |
| 3.70 | 1.48 | −1.27 |
| 3.80 | 0.68 | −1.32 |
| 3.90 | 0.00 | −1.11 |
| 4.00 | −0.31 | −0.91 |
| 4.10 | −0.01 | −0.76 |
| 4.20 | 0.17 | −0.66 |
| 4.30 | 0.04 | −0.24 |
| 4.40 | 0.17 | 0.50 |
| 4.50 | 0.50 | 1.12 |
| 4.60 | 0.59 | 1.42 |
| 4.70 | 0.56 | 1.65 |
| 4.80 | 0.59 | 1.98 |
| 4.90 | 0.48 | 2.09 |
| 5.00 | −0.01 | 1.57 |
| 5.10 | −0.81 | 0.52 |
| 5.20 | −1.53 | −0.52 |
| 5.30 | −1.92 | −1.12 |
| 5.40 | −2.02 | −1.26 |
| 5.50 | −1.81 | −1.05 |
| 5.60 | −1.28 | −0.63 |
| 5.70 | −0.57 | −0.26 |
| 5.80 | 0.04 | −0.12 |
| 5.90 | 0.30 | −0.19 |
| 6.00 | 0.24 | −0.20 |
| 6.10 | 0.18 | −0.06 |
| 6.20 | 0.11 | 0.05 |
| 6.30 | −0.08 | −0.02 |
| 6.40 | −0.25 | −0.21 |
| 6.50 | −0.05 | −0.38 |
| 6.60 | 0.65 | −0.44 |
| 6.70 | 1.46 | −0.39 |
| 6.80 | 1.91 | −0.32 |
| 6.90 | 2.18 | −0.19 |
| 7.00 | 2.54 | 0.07 |
| 7.10 | 2.49 | 0.36 |
| 7.20 | 1.64 | 0.61 |
| 7.30 | 0.68 | 0.98 |
| 7.40 | 0.29 | 1.49 |
| 7.50 | 0.16 | 1.77 |
| 7.60 | −0.34 | 1.40 |
| 7.70 | −1.24 | 0.41 |
| 7.80 | −2.10 | −0.75 |
| 7.90 | −2.65 | −1.60 |
| 8.00 | −2.82 | −1.92 |

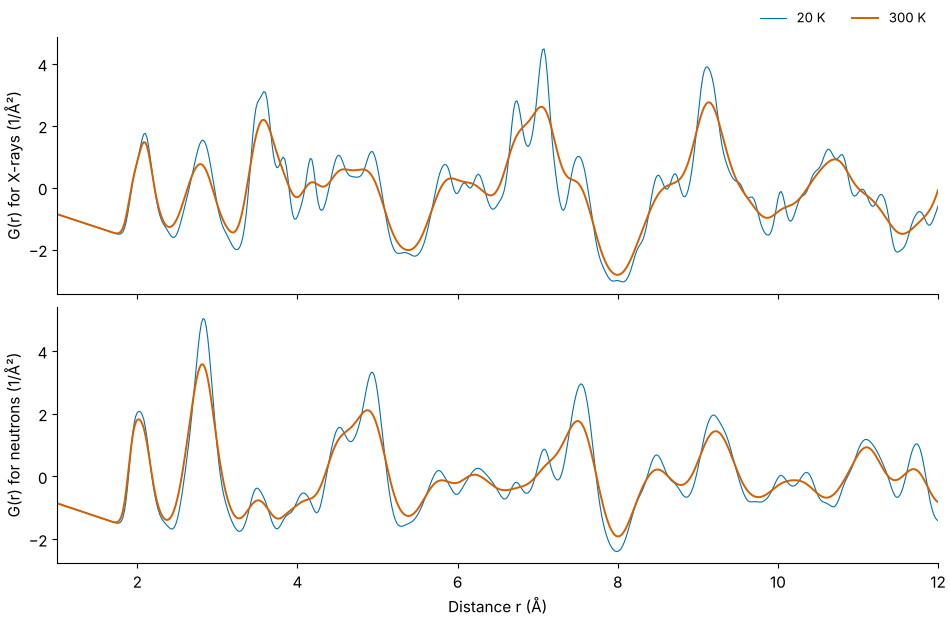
The reduced pair distribution function of S57 at 20 and 300 K, weighted for X-rays and for neutrons. The peaks' widths come from harmonic vibration alone, with no instrument's blur.

### Kinetic energies and isotopes

An atom's kinetic energy K is half of its share of every mode's energy, and its mean force constant is its mass times its mean square angular frequency. K exceeds the classical 3kT/2 by an amount that, when hot, goes as the force constant over the mass, so among one element's sites the stiffest draws the heavy isotopes most. Modes too soft to count elsewhere are given their classical energy here. For a nominal isotope one unit heavier than the element's mean mass m, whether or not it has one, ln β = (K/kT − 3/2)/(m + 1), to first order in the mass. For the first site below at 300 K that is (45.093/25.852 − 1.5)/(19.00 + 1) = 12.22×10⁻³. Between two phases at equilibrium the difference of their 1000 ln β is the vibrational part of the fractionation, per thousand. In the heaviest elements the nucleus's size matters more.

| Element | Atoms | Nearest neighbour (Å) | K at 20 K (meV) | K at 300 K | K at 600 K | Force constant (N/m) | 1000 ln β at 300 K | At 600 K |
| --- | --- | --- | --- | --- | --- | --- | --- | --- |
| F | 1 | 2.026 | 25.386 | 45.093 | 80.839 | 100 | 12.22 | 3.18 |
| F | 1 | 1.993 | 24.100 | 44.584 | 80.573 | 92 | 11.23 | 2.92 |
| F | 1 | 1.935 | 25.740 | 46.224 | 81.517 | 122 | 14.40 | 3.83 |
| F | 1 | 1.911 | 26.281 | 46.339 | 81.577 | 124 | 14.62 | 3.89 |
| F | 1 | 2.026 | 23.231 | 44.066 | 80.288 | 83 | 10.23 | 2.64 |
| F | 1 | 2.040 | 23.443 | 44.033 | 80.266 | 83 | 10.16 | 2.62 |
| F | 1 | 2.001 | 23.495 | 44.365 | 80.458 | 89 | 10.81 | 2.81 |
| F | 1 | 2.044 | 22.774 | 43.852 | 80.175 | 80 | 9.81 | 2.53 |
| F | 1 | 1.985 | 21.448 | 43.374 | 79.925 | 72 | 8.89 | 2.29 |
| F | 1 | 1.926 | 22.797 | 43.909 | 80.213 | 81 | 9.92 | 2.57 |
| F | 1 | 1.921 | 22.801 | 44.249 | 80.406 | 87 | 10.58 | 2.76 |
| F | 1 | 1.969 | 21.034 | 43.351 | 79.920 | 72 | 8.85 | 2.29 |
| F | 1 | 1.963 | 27.639 | 46.062 | 81.348 | 116 | 14.09 | 3.67 |
| F | 1 | 2.078 | 21.981 | 43.767 | 80.140 | 79 | 9.65 | 2.50 |
| F | 1 | 2.096 | 22.917 | 43.975 | 80.241 | 82 | 10.05 | 2.60 |
| F | 1 | 2.078 | 24.487 | 44.582 | 80.559 | 92 | 11.23 | 2.90 |
| F | 1 | 2.185 | 22.584 | 43.922 | 80.215 | 81 | 9.95 | 2.57 |
| F | 1 | 2.130 | 21.762 | 43.581 | 80.034 | 75 | 9.29 | 2.40 |
| F | 1 | 2.187 | 22.776 | 44.038 | 80.271 | 83 | 10.17 | 2.63 |
| F | 1 | 1.995 | 21.002 | 43.450 | 79.977 | 74 | 9.04 | 2.34 |
| F | 1 | 1.966 | 25.194 | 45.271 | 80.956 | 104 | 12.56 | 3.29 |
| F | 1 | 1.936 | 23.313 | 44.270 | 80.410 | 87 | 10.62 | 2.76 |
| F | 1 | 1.966 | 21.071 | 43.397 | 79.946 | 73 | 8.93 | 2.31 |
| F | 1 | 2.103 | 22.634 | 43.833 | 80.165 | 79 | 9.78 | 2.52 |
| F | 1 | 2.000 | 24.023 | 44.428 | 80.484 | 89 | 10.93 | 2.83 |
| F | 1 | 2.124 | 23.576 | 44.169 | 80.341 | 85 | 10.43 | 2.69 |
| F | 1 | 2.105 | 24.006 | 44.366 | 80.445 | 88 | 10.81 | 2.79 |
| F | 1 | 2.063 | 24.599 | 44.707 | 80.631 | 94 | 11.47 | 2.97 |
| F | 1 | 1.959 | 22.953 | 44.200 | 80.373 | 86 | 10.49 | 2.72 |
| F | 1 | 2.028 | 23.688 | 44.317 | 80.425 | 88 | 10.71 | 2.77 |
| F | 1 | 2.050 | 22.564 | 43.789 | 80.146 | 79 | 9.69 | 2.50 |
| F | 1 | 2.202 | 22.673 | 43.860 | 80.177 | 80 | 9.83 | 2.54 |
| F | 1 | 1.945 | 21.594 | 43.484 | 79.990 | 74 | 9.10 | 2.35 |
| F | 1 | 1.982 | 24.643 | 44.930 | 80.768 | 98 | 11.90 | 3.11 |
| F | 1 | 1.998 | 23.035 | 44.178 | 80.360 | 86 | 10.45 | 2.71 |
| F | 1 | 1.963 | 21.273 | 43.528 | 80.016 | 75 | 9.19 | 2.38 |
| Mg | 1 | 1.926 | 31.831 | 47.927 | 82.346 | 188 | 13.99 | 3.66 |
| Mg | 1 | 1.924 | 33.001 | 48.656 | 82.755 | 204 | 15.10 | 3.97 |
| Mg | 1 | 1.911 | 34.348 | 49.425 | 83.174 | 221 | 16.28 | 4.29 |
| Mg | 1 | 1.945 | 31.420 | 47.690 | 82.216 | 182 | 13.62 | 3.56 |
| K | 1 | 2.624 | 11.574 | 40.075 | 78.211 | 41 | 1.25 | 0.32 |
| K | 1 | 2.569 | 13.525 | 40.551 | 78.453 | 56 | 1.71 | 0.43 |
| K | 1 | 2.663 | 11.763 | 40.084 | 78.215 | 41 | 1.26 | 0.32 |
| K | 1 | 2.595 | 11.871 | 40.165 | 78.257 | 44 | 1.34 | 0.34 |
| K | 1 | 2.653 | 11.055 | 39.949 | 78.147 | 37 | 1.13 | 0.29 |
| K | 1 | 2.747 | 11.855 | 40.101 | 78.224 | 42 | 1.28 | 0.32 |
| K | 1 | 2.603 | 13.228 | 40.478 | 78.415 | 53 | 1.64 | 0.41 |
| K | 1 | 2.573 | 13.257 | 40.484 | 78.419 | 54 | 1.65 | 0.42 |
| K | 1 | 2.675 | 12.853 | 40.355 | 78.353 | 50 | 1.52 | 0.38 |
| K | 1 | 2.660 | 12.718 | 40.308 | 78.329 | 48 | 1.48 | 0.37 |
| K | 1 | 2.706 | 12.365 | 40.204 | 78.276 | 45 | 1.38 | 0.35 |
| K | 1 | 2.632 | 12.402 | 40.238 | 78.293 | 46 | 1.41 | 0.36 |
| Zn | 1 | 1.921 | 19.151 | 42.753 | 79.613 | 216 | 2.32 | 0.60 |
| Zn | 1 | 1.936 | 17.873 | 42.111 | 79.269 | 179 | 1.94 | 0.50 |
| Zn | 1 | 1.966 | 17.797 | 41.980 | 79.194 | 171 | 1.87 | 0.48 |
| Sn | 1 | 2.120 | 11.751 | 40.576 | 78.479 | 175 | 0.58 | 0.15 |
| Sn | 1 | 2.063 | 12.408 | 40.759 | 78.575 | 194 | 0.64 | 0.16 |
| Sn | 1 | 2.078 | 12.673 | 40.773 | 78.580 | 195 | 0.64 | 0.17 |
| Sn | 1 | 2.096 | 12.803 | 40.769 | 78.577 | 194 | 0.64 | 0.16 |
| Sn | 1 | 2.103 | 12.915 | 40.796 | 78.590 | 196 | 0.65 | 0.17 |

## Limits

As a test, six supercells were drawn from the harmonic phonons' own distribution of displacements, with zero-point motion. This is the rms force that the harmonic constants miss in them, as a share of the whole, at the first of 100, 300 and 600 K where it passes 40%. The test's supercell is smaller than the phonons', and has harmonic constants of its own. A large share need not shift an element's mean frequency much.

| T (K) | All atoms of S57 | F | Mg | K | Zn | Sn |
| --- | --- | --- | --- | --- | --- | --- |
| 600 | 48% | 48% | 41% | 59% | 45% | 41% |

The motion is harmonic, so the peaks are symmetric. These values have no error bar of their own. In S57 48% of the rms force at 600 K isn't harmonic, so its values at that temperature and above are rough. No separate long-range electric term is added to the phonons, so the splitting of longitudinal from transverse optical modes is missing at Γ and rough near it.
